# The orderings of K2TlAgHg2Sb6O18 on framework F1

The nominal charges in K2TlAgHg2Sb6O18 are K +1, Tl +1, Ag +1, Hg +1, Sb +5 and O -2. This lists ways in which its elements can be arranged on one framework, each relaxed, atoms and cell together. These energies come from a learned interatomic potential, not from DFT, and are for static structures at zero pressure.

Framework F1 was taken from state S1. In its cell of 60 atoms, K, Ag, Hg and Tl share sites, which gives 207900 arrangements. With the shared sites taken as alike it has space group P1, and 1 symmetry operations map the cell on itself. 2855 distinct ones were relaxed. A lattice cluster expansion proposed most of them, by importance sampling, but every energy is the potential's own. In 1620 the atoms left the framework as they relaxed.

The mean cell, in Å and degrees: a 7.316, b 10.332, c 12.672, α 114.0, β 106.9, γ 90.0
Its other atoms, in fractional coordinates:
Sb 0.906 0.291 0.833
Sb 0.074 0.458 0.167
Sb 0.238 0.626 0.001
Sb 0.739 0.625 0.999
Sb 0.572 0.956 0.166
Sb 0.740 0.125 0.500
Sb 0.906 0.289 0.334
Sb 0.407 0.291 0.335
Sb 0.239 0.623 0.499
Sb 0.405 0.790 0.832
Sb 0.570 0.957 0.665
Sb 0.071 0.957 0.665
O 0.989 0.695 0.001
O 0.985 0.301 0.000
O 0.859 0.566 0.131
O 0.120 0.434 0.873
O 0.726 0.434 0.867
O 0.251 0.564 0.130
O 0.489 0.555 0.999
O 0.489 0.942 0.999
O 0.620 0.683 0.866
O 0.358 0.815 0.132
O 0.753 0.815 0.131
O 0.225 0.683 0.868
O 0.658 0.362 0.337
O 0.659 0.969 0.333
O 0.523 0.229 0.465
O 0.784 0.101 0.200
O 0.397 0.102 0.203
O 0.920 0.226 0.462
O 0.155 0.214 0.330
O 0.153 0.613 0.333
O 0.286 0.352 0.205
O 0.028 0.478 0.463
O 0.414 0.480 0.464
O 0.899 0.349 0.203
O 0.320 0.029 0.664
O 0.322 0.638 0.666
O 0.192 0.898 0.796
O 0.451 0.767 0.535
O 0.055 0.764 0.534
O 0.579 0.901 0.797
O 0.823 0.888 0.670
O 0.823 0.280 0.666
O 0.950 0.015 0.536
O 0.692 0.148 0.794
O 0.082 0.148 0.796
O 0.562 0.013 0.533
The shared sites:
1 0.583 0.464 0.171
2 0.424 0.283 0.850
3 0.283 0.158 0.003
4 0.712 0.154 0.006
5 0.242 0.100 0.481
6 0.063 0.976 0.142
7 0.970 0.803 0.328
8 0.501 0.768 0.345
9 0.938 0.856 0.877
10 0.777 0.616 0.545
11 0.630 0.471 0.676
12 0.166 0.428 0.674

Each line gives the elements on the shared sites in that order, the space group before relaxing if it isn't P1, the number of arrangements that symmetry makes the same as this one, the relaxed volume in Å³/atom, and the energy in meV per atom above the lowest state of K2TlAgHg2Sb6O18 that the search found. These are the 100 lowest of the 2855, in no order.

K Hg Hg Ag Ag Hg Tl K Hg K K Tl, ×1, 13.83, +2.4
Tl Hg Hg Ag K Hg K Ag Hg K K Tl, ×1, 13.85, +2.5
Hg Hg Ag Hg K Ag K Tl Hg K K Tl, ×1, 13.84, +2.7
Ag Hg Hg Hg K Ag K Tl Hg Tl K K, ×1, 13.87, +2.4, left the framework
K Hg Hg Hg Ag Ag Tl K Hg K K Tl, ×1, 13.84, +3.1, left the framework
Ag Tl K Tl K K K Hg Hg Hg Hg Ag, ×1, 13.84, +2.5, left the framework
Hg Hg Ag Ag K Hg K Tl Hg K K Tl, ×1, 13.83, +1.6
Ag Hg Hg Ag K Hg K Tl Hg Tl K K, ×1, 13.86, +2.0
Hg Hg Ag Hg Tl Hg Ag K Tl K K K, ×1, 13.86, +2.6, left the framework
Hg Hg Ag Ag K Hg Tl Tl Hg K K K, ×1, 13.84, +2.0
Tl Tl Hg Ag K Hg Hg Ag Hg K K K, ×1, 13.83, +2.7, left the framework
Hg Hg Hg Ag K Tl Ag Tl Hg K K K, ×1, 13.86, +1.7, left the framework
Hg Ag Hg Ag K Hg K K Hg K Tl Tl, ×1, 13.86, +0.9
K Hg Tl Ag Hg K K K Tl Hg Hg Ag, ×1, 13.86, +1.8, left the framework
Hg Ag K Tl Hg Hg Hg Ag K Tl K K, ×1, 13.85, +2.5, left the framework
Tl Tl K K Hg Hg Hg Ag K K Ag Hg, ×1, 13.86, +2.8, left the framework
K Hg K K Hg Hg Ag Ag K Tl Tl Hg, ×1, 13.86, +2.7, left the framework
Hg Hg Ag Hg K Ag Tl Tl Hg K K K, ×1, 13.86, +0.9
Tl Hg Hg Ag K Hg Tl Ag Hg K K K, ×1, 13.86, +1.8
Tl Hg Hg Hg K Ag Ag Tl Hg K K K, ×1, 13.86, +1.7, left the framework
Ag Hg Hg Ag K Hg K Tl Hg K Tl K, ×1, 13.86, +2.1
Hg Hg Ag Hg K K K K Hg Tl Tl Ag, ×1, 13.83, +3.0, left the framework
Ag Hg Hg Hg K Hg K Tl Ag Tl K K, ×1, 13.87, +2.6, left the framework
Ag Hg Ag Hg K Hg K K Hg K Tl Tl, ×1, 13.85, +2.7
Tl Hg K K Ag K Tl K Hg Hg Hg Ag, ×1, 13.85, +2.7, left the framework
Ag Ag Hg Hg K Hg K Tl Hg K K Tl, ×1, 13.83, +0.8
K Tl Ag Hg Tl Hg Hg Ag Hg K K K, ×1, 13.86, +2.8, left the framework
Ag Hg Ag Hg K Hg K Tl Hg K K Tl, ×1, 13.84, +1.2
Hg Hg Hg Ag Ag Hg Tl K K K K Tl, ×1, 13.82, +3.0, left the framework
Ag Hg Hg Hg Tl Ag Tl K Hg K K K, ×1, 13.87, +2.4, left the framework
K Tl Ag Ag K Hg K K Hg Hg Hg Tl, ×1, 13.86, +2.7
Hg Hg Ag Hg Tl Ag K K Hg Tl K K, ×1, 13.85, +2.8
Ag Hg Hg Ag K Hg Tl K Hg K K Tl, ×1, 13.86, +2.8
Tl Ag Tl K Hg K K K Hg Hg Hg Ag, ×1, 13.86, +2.1, left the framework
Ag Hg Ag Hg K Hg Tl Tl Hg K K K, ×1, 13.86, +1.0
Tl Hg Ag Hg K Hg K K Hg Ag Tl K, ×1, 13.85, +2.1
Tl Ag K Tl Hg Hg Hg Ag K K K Hg, ×1, 13.84, +2.5, left the framework
Hg Tl K Ag Hg Hg Hg Ag K Tl K K, ×1, 13.86, +2.6, left the framework
Hg Ag Hg Ag K Hg Tl Tl Hg K K K, ×1, 13.85, +2.5
Hg Hg Ag Ag K Hg K K Hg K Tl Tl, ×1, 13.85, +2.0
Hg Ag Ag Hg K Hg Tl K Hg K K Tl, ×1, 13.87, +2.1
Tl Ag K K Hg K K Tl Ag Hg Hg Hg, ×1, 13.85, +2.3, left the framework
Hg Hg Ag Ag K Hg Tl K Hg K Tl K, ×1, 13.83, +1.6
Hg Ag Hg Ag K Hg K Tl Hg K K Tl, ×1, 13.85, 0.0
Hg Hg Ag Ag Hg K K K Tl K Tl Hg, ×1, 13.86, +2.8, left the framework
Hg Ag Ag Hg Tl Hg Tl K Hg K K K, ×1, 13.85, +2.4
Ag Hg Tl K Hg K K Tl K Hg Ag Hg, ×1, 13.83, +3.0, left the framework
Ag Hg Hg Ag Tl Hg K Tl Hg K K K, ×1, 13.86, +2.7
Ag Hg Hg Hg K Ag Tl Tl Hg K K K, ×1, 13.86, +0.6, left the framework
Hg Hg Hg Ag K Tl K K Hg Tl Ag K, ×1, 13.85, +2.9, left the framework
Tl K K K Hg Hg Hg Ag K Tl Ag Hg, ×1, 13.83, +2.5, left the framework
Ag Hg Hg Ag K Hg Tl Tl Hg K K K, ×1, 13.86, +0.9
Hg Hg Hg Ag K Ag Tl K Hg Tl K K, ×1, 13.85, +2.7
Hg Hg Hg Ag K Tl Ag Hg Tl K K K, ×1, 13.84, +2.5, left the framework
K Ag Tl Tl Hg K K K Ag Hg Hg Hg, ×1, 13.86, +0.7, left the framework
Hg Hg Ag Hg K Hg K Tl Ag K Tl K, ×1, 13.86, +2.1
Ag Hg Hg K Hg K K Tl K Tl Ag Hg, ×1, 13.85, +2.2, left the framework
Hg Hg Ag Hg Ag Hg Tl K K K K Tl, ×1, 13.84, +2.4, left the framework
Hg Ag Hg Tl Ag Tl K K K K Hg Hg, ×1, 13.86, +2.6, left the framework
Ag Hg Hg Ag K Hg K Tl Hg K K Tl, ×1, 13.85, 0.0
K Ag Tl K Hg Tl K K Ag Hg Hg Hg, ×1, 13.87, +2.1, left the framework
Hg K K K K Tl Ag Hg Tl Hg Hg Ag, ×1, 13.85, +2.8, left the framework
K Tl Ag Hg Tl K K K Hg Hg Hg Ag, ×1, 13.84, +2.5, left the framework
Ag Hg Hg Hg K Ag K Tl Hg K K Tl, ×1, 13.86, +2.2
Hg K K K Hg Ag Hg Hg Tl Ag Tl K, ×1, 13.87, +2.6
Hg Tl Hg Ag K Hg K K Hg K Tl Ag, ×1, 13.87, +1.8
Hg Ag Ag Hg K Hg K Tl Hg K K Tl, ×1, 13.84, +1.2
Hg Tl Ag Hg K Hg K K Hg K Ag Tl, ×1, 13.86, +1.9, left the framework
Hg Ag Ag Hg K Hg Tl Tl Hg K K K, ×1, 13.84, +2.7
Ag Hg K Hg Hg K K Tl K Tl Ag Hg, ×1, 13.84, +3.0, left the framework
Tl K Ag Ag K Hg K K Hg Hg Hg Tl, ×1, 13.87, +3.1
Hg Hg Hg Ag K K K Tl Hg Ag Tl K, ×1, 13.82, +3.0, left the framework
Tl Tl Ag Hg K Hg Hg Ag Hg K K K, ×1, 13.84, +2.5, left the framework
Hg Ag Hg Hg K Hg K Tl Ag Tl K K, ×1, 13.85, +2.3, left the framework
Hg Hg Ag Ag K Hg Tl K Hg K K Tl, ×1, 13.85, +2.6
Hg Ag Hg Ag K Hg K Tl Hg K Tl K, ×1, 13.86, +2.8
Tl Hg Ag Hg K Hg Tl Ag Hg K K K, ×1, 13.86, +1.7
Ag Hg Hg Hg Tl Ag K K Hg Tl K K, ×1, 13.86, +2.5, left the framework
Hg Hg Hg Ag K Ag Tl Tl Hg K K K, ×1, 13.86, +1.1
Ag Ag Tl K Hg K K Tl K Hg Hg Hg, ×1, 13.84, +3.1, left the framework
Hg Hg Hg Ag K Ag K Tl Hg K K Tl, ×1, 13.85, +2.4
K Hg Ag Hg Tl Hg K K Hg K Tl Ag, ×1, 13.83, +3.0, left the framework
K Hg Ag Hg Ag Hg Tl K Hg K K Tl, ×1, 13.83, +3.0
Hg Ag K Hg Tl K K K Hg Hg Tl Ag, ×1, 13.86, +2.0, left the framework
Tl Ag Tl K Hg K K K Ag Hg Hg Hg, ×1, 13.87, +2.4, left the framework
Ag Hg Ag Hg K Hg K Tl Hg Tl K K, ×1, 13.85, +2.2
Hg Hg Ag Hg K Hg Tl K Ag K K Tl, ×1, 13.86, +2.8, left the framework
K Tl Tl Ag Hg K K K Ag Hg Hg Hg, ×1, 13.86, +1.7, left the framework
Hg Hg Hg Hg K Ag Tl Tl Ag K K K, ×1, 13.84, +2.2
Ag K K K Hg Hg Ag Hg K Hg Tl Tl, ×1, 13.86, +2.6, left the framework
Ag Hg Hg Hg K Ag Tl K Hg K Tl K, ×1, 13.87, +2.3, left the framework
Hg Hg Hg Ag K Tl K K Hg Tl K Ag, ×1, 13.86, +2.6, left the framework
K Tl K K Tl K Ag Hg Hg Hg Hg Ag, ×1, 13.83, +2.5, left the framework
Tl Hg Hg Ag Ag Hg K K Hg K K Tl, ×1, 13.85, +2.5
Hg Hg Hg Ag K Hg K Tl Ag K K Tl, ×1, 13.85, +2.4
Ag Ag Hg Hg K Hg Tl K Hg K K Tl, ×1, 13.85, +2.9
Ag Hg Ag Hg K Hg K Tl Hg K Tl K, ×1, 13.87, +2.1
K Ag K K Hg Tl Tl K Ag Hg Hg Hg, ×1, 13.86, +2.3, left the framework
Ag Hg Hg Ag K Hg K K Hg K Tl Tl, ×1, 13.85, +2.5
Tl Hg Ag Hg Hg K K K K Tl Ag Hg, ×1, 13.86, +2.9, left the framework

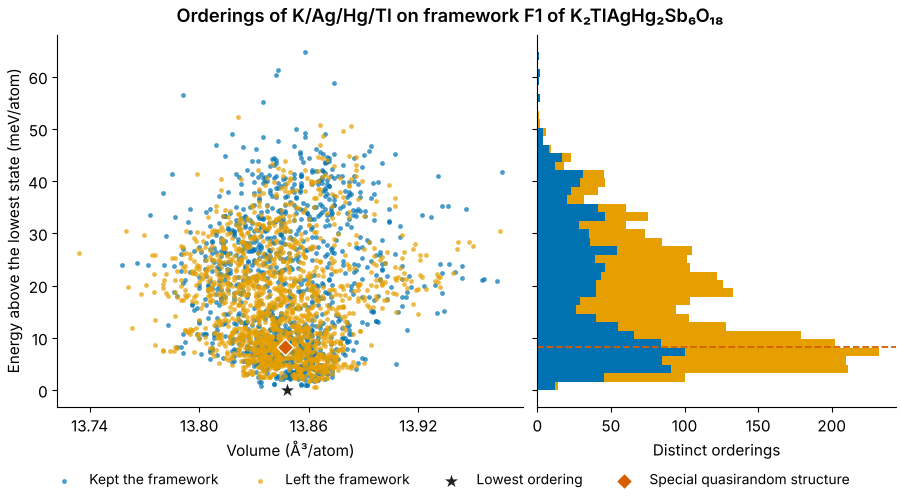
A sample of 2,855 orderings of K/Ag/Hg/Tl in the 60-atom cell of framework F1, weighted towards low energies, lies from 0.0 to +64.8 meV/atom once relaxed. The special quasirandom structure lies at +8.2. In 1,620 the atoms left the framework.
